# Bound pairs of defects: Mn2NiHgO6, polymorph S2

The nominal charges in Mn2NiHgO6 are Mn +4, Ni +2, Hg +2 and O -2.

Defects of opposite charge attract, and two antisites that undo each other can sit side by side. So the cheapest neutral exchanges or pairs of vacancies were put in one cell and relaxed, the first on its chosen site and the second on the nearest site of its kind. A vacancy near its own interstitial wasn't tried. Such a pair may heal, but where it doesn't it can be much cheaper than the two apart. Such a cell is neutral, but its dipole still meets its images. That is taken away as for two point charges, of the size that the two have when apart, in the static permittivity, and half of it joins the error bar, taken at their nominal charges if those are larger.

The supercell of 120 atoms, the settings of VASP's r²SCAN+rVV10+U, the formation energy and the crystal's chemical potentials are those of the native point defects. There the perfect cell's energy was −1637.9310 eV, and the band edges gave E_v = 3.907 eV and a gap of 1.64 eV.

## The Hg-on-Ni antisite with the Ni-on-Hg antisite

The two sites are 4.05 Å apart in the perfect crystal. VASP printed this energy after each step of the relaxation, in eV, and then these last iterations.

```
   1 F= -.16328390E+04 E0= -.16328390E+04  d E =-.140411E-13  mag=    96.0001
   1 F= -.16357189E+04 E0= -.16357189E+04  d E =-.163572E+04  mag=    96.0281
   2 F= -.16359194E+04 E0= -.16359194E+04  d E =-.163592E+04  mag=    96.0114
   3 F= -.16361821E+04 E0= -.16361821E+04  d E =-.163618E+04  mag=    96.0004
   4 F= -.16362097E+04 E0= -.16362097E+04  d E =-.163621E+04  mag=    95.9981
   5 F= -.16362282E+04 E0= -.16362282E+04  d E =-.163623E+04  mag=    95.9999
   6 F= -.16362308E+04 E0= -.16362308E+04  d E =-.163623E+04  mag=    96.0002
   7 F= -.16362341E+04 E0= -.16362341E+04  d E =-.163623E+04  mag=    96.0018
   8 F= -.16362335E+04 E0= -.16362335E+04  d E =-.163623E+04  mag=    95.9977
   9 F= -.16362338E+04 E0= -.16362338E+04  d E =-.163623E+04  mag=    95.9991
  10 F= -.16362334E+04 E0= -.16362334E+04  d E =-.163623E+04  mag=    95.9989
  11 F= -.16362337E+04 E0= -.16362337E+04  d E =-.163623E+04  mag=    95.9996
  12 F= -.16362329E+04 E0= -.16362329E+04  d E =-.163623E+04  mag=    95.9995
   1 F= -.16362340E+04 E0= -.16362340E+04  d E =-.776027E-30  mag=    96.0000

       N       E                     dE             d eps       ncg     rms          rms(c)
...
DAV:   4    -0.163624037260E+04    0.34553E-01   -0.16690E-01  3360   0.116E+00    0.817E-01
DAV:   5    -0.163624088442E+04   -0.51182E-03   -0.55985E-02  2480   0.577E-01    0.733E-01
DAV:   6    -0.163623608408E+04    0.48003E-02   -0.18667E-02  3600   0.385E-01    0.410E-01
DAV:   7    -0.163623401790E+04    0.20662E-02   -0.11569E-02  3176   0.361E-01    0.215E-01
DAV:   8    -0.163623419540E+04   -0.17750E-03   -0.39115E-03  2776   0.188E-01    0.195E-01
DAV:   9    -0.163623403146E+04    0.16394E-03   -0.13403E-03  1848   0.730E-02
   1 F= -.16362340E+04 E0= -.16362340E+04  d E =-.776027E-30  mag=    96.0000

  free  energy   TOTEN  =     -1636.23403146 eV
  energy  without entropy=    -1636.23403146  energy(sigma->0) =    -1636.23403146
```

With the other k-point the same atoms gave this.

```
   1 F= -.16362346E+04 E0= -.16362346E+04  d E =-.127257E-11  mag=    95.9993
```

Among the native defects, the two relaxed states gave these values.

| State | E_defect − E_perfect (eV) | Far atoms' constant (V) | E_corr (eV) | E_f against the pure elements, at E_F = 0 (eV) |
|---|---|---|---|---|
| Hg-on-Ni antisite at 0 | −35.192 | 0.000 | 0.000 | 4.10 |
| Ni-on-Hg antisite at 0 | 36.979 | 0.000 | 0.000 | −2.31 |

The pair's cell lies −1636.2340 − (−1637.9310) = 1.697 eV from the perfect one, and its largest force ended at 0.101 eV/Å. The relaxation and the second sampling of k took 99 min of wall time on 16 CPU cores. Far apart the two are cheapest at charges 0 and 0, where they cost (−35.192) + (0.000) + (36.979) + (0.000) = 1.787 eV, counting each one's difference and its correction. Their binding energy is 1.787 − (1.697) = 0.09 ± 0.01 eV, where a positive value means that they attract. The error bar covers the k-points, the corrections and the three relaxations, and leaves out strain between images and the functional. An exchange adds and removes nothing, so the pair costs 1.70 eV under any conditions.

## The Mn-on-Ni antisite with the Ni-on-Mn antisite

The two sites are 2.62 Å apart in the perfect crystal. VASP printed this energy after each step of the relaxation, in eV, and then these last iterations.

```
   1 F= -.16358404E+04 E0= -.16358404E+04  d E =-.446880E-12  mag=    96.0001
   1 F= -.16361090E+04 E0= -.16361090E+04  d E =-.163611E+04  mag=    96.0037
   2 F= -.16363193E+04 E0= -.16363193E+04  d E =-.163632E+04  mag=    96.0002
   3 F= -.16363891E+04 E0= -.16363891E+04  d E =-.163639E+04  mag=    96.0003
   4 F= -.16364092E+04 E0= -.16364092E+04  d E =-.163641E+04  mag=    96.0005
   5 F= -.16364148E+04 E0= -.16364148E+04  d E =-.163641E+04  mag=    96.0000
   6 F= -.16364174E+04 E0= -.16364174E+04  d E =-.163642E+04  mag=    96.0001
   7 F= -.16364155E+04 E0= -.16364155E+04  d E =-.163642E+04  mag=    96.0000
   8 F= -.16364185E+04 E0= -.16364185E+04  d E =-.163642E+04  mag=    95.9994
   9 F= -.16364011E+04 E0= -.16364011E+04  d E =-.163640E+04  mag=    95.9997
  10 F= -.16364199E+04 E0= -.16364199E+04  d E =-.163642E+04  mag=    96.0003
  11 F= -.16364199E+04 E0= -.16364199E+04  d E =-.163642E+04  mag=    95.9997
  12 F= -.16364183E+04 E0= -.16364183E+04  d E =-.163642E+04  mag=    96.0004
   1 F= -.16364183E+04 E0= -.16364183E+04  d E =-.835027E-58  mag=    96.0000

       N       E                     dE             d eps       ncg     rms          rms(c)
...
DAV:  10    -0.163642061099E+04   -0.17522E-02   -0.27593E-02  3032   0.308E-01    0.646E-01
DAV:  11    -0.163641922716E+04    0.13838E-02   -0.35325E-03  2728   0.354E-01    0.475E-01
DAV:  12    -0.163641866595E+04    0.56121E-03   -0.11622E-02  3472   0.459E-01    0.273E-01
DAV:  13    -0.163641847126E+04    0.19469E-03   -0.34705E-03  2696   0.199E-01    0.241E-01
DAV:  14    -0.163641833055E+04    0.14071E-03   -0.39488E-03  2984   0.141E-01    0.164E-01
DAV:  15    -0.163641826250E+04    0.68051E-04   -0.15401E-03  2248   0.945E-02
   1 F= -.16364183E+04 E0= -.16364183E+04  d E =-.835027E-58  mag=    96.0000

  free  energy   TOTEN  =     -1636.41826250 eV
  energy  without entropy=    -1636.41826250  energy(sigma->0) =    -1636.41826250
```

With the other k-point the same atoms gave this.

```
   1 F= -.16364170E+04 E0= -.16364170E+04  d E =-.963502E-15  mag=    96.0048
```

Among the native defects, the two relaxed states gave these values.

| State | E_defect − E_perfect (eV) | Far atoms' constant (V) | E_corr (eV) | E_f against the pure elements, at E_F = 0 (eV) |
|---|---|---|---|---|
| Mn-on-Ni antisite at +1 | −9.586 | 0.014 | 0.062 | −2.47 |
| Ni-on-Mn antisite at −1 | 11.325 | −0.013 | 0.063 | 4.33 |

The pair's cell lies −1636.4183 − (−1637.9310) = 1.513 eV from the perfect one, and its largest force ended at 0.143 eV/Å. The relaxation and the second sampling of k took 134 min of wall time on 16 CPU cores. Far apart the two are cheapest at charges +1 and −1, where they cost (−9.586) + (0.062) + (11.325) + (0.063) = 1.864 eV, counting each one's difference and its correction. Two such point charges attract by 0.319 eV among their images and by 0.340 eV alone, so −0.021 eV is added to the pair's cell. Their binding energy is 1.864 − (1.492) = 0.37 ± 0.08 eV, where a positive value means that they attract. The error bar covers the k-points, the corrections and the three relaxations, and leaves out strain between images and the functional. An exchange adds and removes nothing, so the pair costs 1.49 eV under any conditions.

At the undoped crystal's Fermi level at 600 K a lone defect can take another charge. In their lowest charges there, the two cost 1.57 eV when O-rich and 1.60 eV when O-poor, so against those the neutral pair is bound by 0.07 and 0.11 eV. A charged pair wasn't tried, and could bind more.

## The Hg vacancy with the O vacancy

The two sites are 2.22 Å apart in the perfect crystal. VASP printed this energy after each step of the relaxation, in eV, and then these last iterations.

```
   1 F= -.15784852E+04 E0= -.15784831E+04  d E =-.422553E-02  mag=    96.0010
   1 F= -.15796143E+04 E0= -.15796143E+04  d E =-.157961E+04  mag=    96.0081
   2 F= -.15798689E+04 E0= -.15798689E+04  d E =-.157987E+04  mag=    96.0030
   3 F= -.15799158E+04 E0= -.15799158E+04  d E =-.157992E+04  mag=    96.0027
   4 F= -.15799343E+04 E0= -.15799343E+04  d E =-.157993E+04  mag=    96.0002
   5 F= -.15799438E+04 E0= -.15799438E+04  d E =-.157994E+04  mag=    96.0016
   6 F= -.15799471E+04 E0= -.15799471E+04  d E =-.157995E+04  mag=    96.0001
   7 F= -.15799500E+04 E0= -.15799500E+04  d E =-.157995E+04  mag=    96.0020
   8 F= -.15799517E+04 E0= -.15799517E+04  d E =-.157995E+04  mag=    95.9985
   9 F= -.15799543E+04 E0= -.15799543E+04  d E =-.157995E+04  mag=    96.0007
  10 F= -.15799532E+04 E0= -.15799532E+04  d E =-.157995E+04  mag=    95.9990
  11 F= -.15799540E+04 E0= -.15799540E+04  d E =-.157995E+04  mag=    95.9997
  12 F= -.15799501E+04 E0= -.15799501E+04  d E =-.157995E+04  mag=    96.0015
  13 F= -.15799567E+04 E0= -.15799567E+04  d E =-.157996E+04  mag=    95.9995
  14 F= -.15799562E+04 E0= -.15799562E+04  d E =-.157996E+04  mag=    96.0007
  15 F= -.15799576E+04 E0= -.15799576E+04  d E =-.157996E+04  mag=    95.9996
   1 F= -.15799570E+04 E0= -.15799570E+04  d E =-.238294E-12  mag=    96.0000

       N       E                     dE             d eps       ncg     rms          rms(c)
...
DAV:   7    -0.157995946185E+04    0.79835E-03   -0.43561E-02  2528   0.491E-01    0.645E-01
DAV:   8    -0.157995802918E+04    0.14327E-02   -0.10074E-02  3200   0.349E-01    0.420E-01
DAV:   9    -0.157995687921E+04    0.11500E-02   -0.22624E-03  2592   0.359E-01    0.237E-01
DAV:  10    -0.157995692472E+04   -0.45513E-04   -0.47299E-03  3024   0.214E-01    0.156E-01
DAV:  11    -0.157995706119E+04   -0.13647E-03   -0.28660E-03  2296   0.131E-01    0.175E-01
DAV:  12    -0.157995704710E+04    0.14091E-04   -0.14661E-04  1256   0.440E-02
   1 F= -.15799570E+04 E0= -.15799570E+04  d E =-.238294E-12  mag=    96.0000

  free  energy   TOTEN  =     -1579.95704710 eV
  energy  without entropy=    -1579.95704710  energy(sigma->0) =    -1579.95704710
```

With the other k-point the same atoms gave this.

```
   1 F= -.15799465E+04 E0= -.15799465E+04  d E =-.282405E-25  mag=    96.0037
```

Among the native defects, the two relaxed states gave these values.

| State | E_defect − E_perfect (eV) | Far atoms' constant (V) | E_corr (eV) | E_f against the pure elements, at E_F = 0 (eV) |
|---|---|---|---|---|
| Hg vacancy at −2 | 58.982 | 0.101 | 0.506 | 2.62 |
| O vacancy at +2 | −0.322 | 0.076 | 0.152 | 1.97 |

The pair's cell lies −1579.9570 − (−1637.9310) = 57.974 eV from the perfect one, and its largest force ended at 0.077 eV/Å. The relaxation and the second sampling of k took 122 min of wall time on 16 CPU cores. Far apart the two are cheapest at charges −2 and +2, where they cost (58.982) + (0.506) + (−0.322) + (0.152) = 59.318 eV, counting each one's difference and its correction. Two such point charges attract by 1.664 eV among their images and by 1.620 eV alone, so +0.044 eV is added to the pair's cell. Their binding energy is 59.318 − (58.018) = 1.30 ± 0.21 eV, where a positive value means that they attract. The error bar covers the k-points, the corrections and the three relaxations, and leaves out strain between images and the functional. With the removed atoms returned to their reservoirs, the pair costs 2.46 eV when O-rich and 2.46 eV when O-poor.

At the undoped crystal's Fermi level at 600 K a lone defect can take another charge. In their lowest charges there, the two cost 3.16 eV when O-rich and 1.93 eV when O-poor, so against those the neutral pair is bound by 0.70 and −0.54 eV. A charged pair wasn't tried, and could bind more.

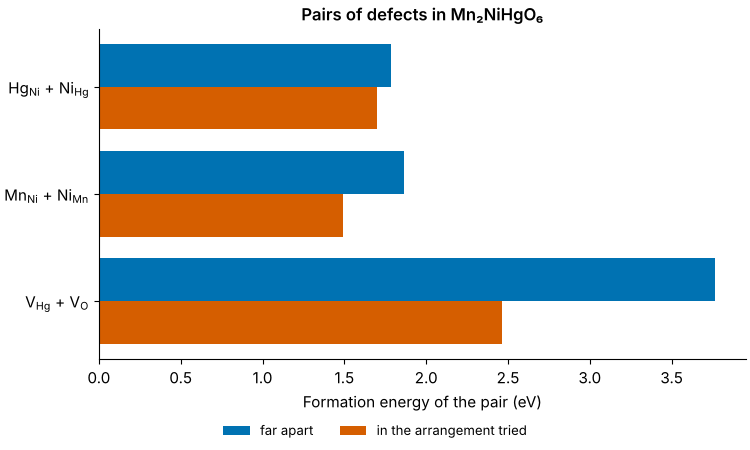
Each neutral pair's formation energy with its two defects far apart, and with the second on the nearest site of its kind to the first one's chosen site, which needn't be the closest pair in the crystal. The difference is their binding energy. A subscript is the site.

One arrangement of each pair was tried: the first defect on its chosen site, and the second on the nearest to that, which needn't be its own best. Another may bind more strongly.



Further known sources of error: an incomplete relaxation.
